# Photoelasticity: Ca5Mg4H14S2, polymorph F1

The nominal charges in Ca5Mg4H14S2 are Ca +2, Mg +2, H -1 and S -2.

The state of this polymorph that was run is F1-1.

The modes are from r²SCAN+rVV10, and the response to a field from r²SCAN, in our DFT code.

A strain changes the refractive indices. The photoelastic tensor p is the slope of the inverse of ε∞ against the strain.

The relaxed cell was strained in each of the six ways, in both senses, with the atoms held at their fractional places. The stress in GPa, positive in tension, and the forces in eV/Å are from r²SCAN+rVV10 on a mesh of 4×3×3 k-points. ε∞ is from r²SCAN on a mesh of 3×2×2. Shears are engineering strains, and tensors are listed as xx, yy, zz, yz, xz and xy. Our DFT code returned:

```
strain xx +1%
stress 1.2547 0.2971 0.2768 0.0064 -0.0003 -0.0013
ε∞ 4.306561 4.368937 4.234780 0.035439 -0.009994 -0.013395
H1 -0.00068 0.00463 0.00471
H2 -0.00018 -0.01035 -0.00948
H3 0.00007 0.00868 0.00620
H4 -0.00366 -0.00351 -0.00486
H5 -0.00164 -0.00089 0.00225
H6 0.00218 -0.00207 -0.00601
H7 0.00127 -0.00515 -0.01732
H8 0.00058 -0.00437 -0.00103
H9 -0.00497 0.00633 0.00411
H10 0.02615 -0.00784 -0.00390
H11 -0.00120 -0.00070 0.00722
H12 0.00033 0.00959 0.00848
H13 -0.00450 -0.01298 0.00463
H14 -0.02789 0.00073 0.00660
H15 0.00527 -0.00104 0.00438
H16 -0.00017 0.00367 0.00533
H17 0.00076 0.00652 0.00261
H18 0.00425 -0.00401 -0.00471
H19 0.00149 0.00968 0.00260
H20 -0.00149 -0.00272 -0.00827
H21 -0.00203 -0.01651 0.00576
H22 -0.02674 -0.00886 -0.00420
H23 -0.00106 -0.00196 -0.00197
H24 -0.00023 0.00035 -0.00430
H25 0.00355 -0.00365 0.00339
H26 -0.00023 0.00802 0.00663
H27 0.00532 -0.00936 0.00422
H28 0.02825 0.00080 0.00680
Mg1 -0.00118 -0.01611 -0.00840
Mg2 -0.01408 0.02436 0.01050
Mg3 0.00369 0.00014 0.00198
Mg4 -0.00354 -0.02551 -0.00142
Mg5 0.00118 0.02292 0.02922
Mg6 0.01506 0.02222 0.00912
Mg7 -0.00393 -0.00112 0.00489
Mg8 -0.00013 -0.00894 0.00850
S1 0.00431 -0.00477 0.00957
S2 0.01001 0.01784 -0.00161
S3 -0.00424 -0.00851 0.00964
S4 -0.00973 0.01264 -0.00304
Ca1 0.00120 0.00612 -0.00910
Ca2 -0.01320 -0.00992 0.01711
Ca3 0.00314 -0.00041 -0.00646
Ca4 0.01389 -0.00793 -0.02466
Ca5 -0.00207 0.01304 -0.01537
Ca6 -0.00204 0.01303 -0.05584
Ca7 0.01273 -0.01014 0.01604
Ca8 -0.00220 -0.00420 0.02505
Ca9 -0.01425 -0.00799 -0.02659
Ca10 0.00261 0.01025 -0.00921

strain xx -1%
stress -1.3246 -0.3098 -0.2801 -0.0069 0.0009 0.0011
ε∞ 4.296332 4.389542 4.255709 0.035283 -0.009916 -0.013246
H1 0.00047 -0.00480 -0.00657
H2 0.00010 0.01269 0.01109
H3 -0.00005 -0.01141 -0.00299
H4 0.00359 0.00378 0.00571
H5 0.00184 0.00019 -0.00412
H6 -0.00282 0.00264 0.00827
H7 -0.00217 0.00436 0.01926
H8 -0.00086 0.00687 -0.00047
H9 0.00542 -0.00696 -0.00240
H10 -0.02741 0.00924 0.00359
H11 0.00071 0.00280 -0.00755
H12 -0.00008 -0.01089 -0.00767
H13 0.00497 0.01716 -0.00548
H14 0.02733 -0.00101 -0.00501
H15 -0.00529 0.00041 -0.00285
H16 0.00024 -0.00440 -0.00682
H17 -0.00037 -0.00885 0.00077
H18 -0.00439 0.00485 0.00465
H19 -0.00127 -0.01056 -0.00524
H20 0.00179 0.00308 0.01111
H21 0.00280 0.01853 -0.00783
H22 0.02800 0.01039 0.00392
H23 0.00139 0.00232 0.00202
H24 -0.00009 0.00070 0.00639
H25 -0.00395 0.00281 -0.00352
H26 0.00016 -0.00914 -0.00371
H27 -0.00613 0.01492 -0.00444
H28 -0.02734 -0.00107 -0.00470
Mg1 0.00066 0.01546 0.00830
Mg2 0.01403 -0.02519 -0.01451
Mg3 -0.00323 0.00027 -0.00117
Mg4 0.00381 0.02165 0.00297
Mg5 -0.00119 -0.02679 -0.03085
Mg6 -0.01483 -0.02392 -0.01078
Mg7 0.00373 -0.00055 -0.00412
Mg8 -0.00014 0.00883 -0.00658
S1 -0.00438 0.00785 -0.01077
S2 -0.01210 -0.02150 0.00067
S3 0.00485 0.00892 -0.01116
S4 0.01191 -0.01464 0.00186
Ca1 -0.00174 -0.00774 0.00626
Ca2 0.01339 0.01228 -0.02250
Ca3 -0.00407 0.00171 0.00769
Ca4 -0.01456 0.00572 0.02227
Ca5 0.00164 -0.01234 0.01855
Ca6 0.00191 -0.01450 0.05506
Ca7 -0.01298 0.01301 -0.01936
Ca8 0.00299 0.00589 -0.02476
Ca9 0.01541 0.00595 0.02416
Ca10 -0.00168 -0.00898 0.01311

strain yy +1%
stress 0.3004 1.0109 0.2628 -0.0002 0.0005 -0.0008
ε∞ 4.284042 4.369635 4.230477 0.033300 -0.009720 -0.012928
H1 -0.00095 -0.02679 0.00013
H2 0.00012 0.00970 -0.00515
H3 -0.00117 -0.01205 0.00165
H4 -0.00056 -0.01166 0.00275
H5 0.00008 0.01158 -0.00464
H6 -0.00228 -0.00326 -0.00261
H7 -0.00220 0.01345 -0.00484
H8 0.00108 0.02739 -0.00728
H9 -0.00035 -0.03079 0.00961
H10 0.00501 -0.01693 0.00423
H11 -0.00075 0.02367 -0.01399
H12 -0.00020 -0.00139 0.00141
H13 -0.00039 0.00142 -0.00531
H14 -0.00112 -0.02363 0.01382
H15 -0.00011 -0.01553 0.00305
H16 0.00092 -0.02535 0.00081
H17 0.00156 -0.01433 0.00080
H18 0.00059 -0.00710 0.00110
H19 -0.00009 -0.00368 -0.00569
H20 0.00218 -0.00336 -0.00288
H21 0.00214 0.01127 0.00216
H22 -0.00475 -0.01682 0.00545
H23 0.00323 0.01223 0.01111
H24 0.00006 0.01075 0.00116
H25 -0.00194 0.00768 0.00797
H26 0.00026 0.00108 0.00280
H27 0.00051 -0.00163 -0.00382
H28 0.00172 -0.02323 0.01428
Mg1 -0.00001 0.00052 -0.01609
Mg2 0.00334 0.02064 0.01968
Mg3 0.00385 0.00137 0.00953
Mg4 -0.00115 0.03083 -0.01101
Mg5 -0.00032 0.00269 -0.01624
Mg6 -0.00394 0.00183 0.02248
Mg7 -0.00404 -0.00560 0.00485
Mg8 -0.00101 0.03668 0.01020
S1 0.00012 -0.02483 0.02399
S2 0.00617 0.03502 -0.01371
S3 -0.00001 -0.02750 0.02438
S4 -0.00513 0.02596 -0.01718
Ca1 0.00155 -0.02341 -0.01410
Ca2 -0.00337 0.00303 -0.02361
Ca3 0.00018 -0.01218 -0.00351
Ca4 0.00817 0.03970 -0.00940
Ca5 -0.00205 -0.00720 0.01267
Ca6 -0.00155 -0.01962 -0.00027
Ca7 0.00318 0.00881 -0.02380
Ca8 -0.00022 -0.01602 -0.01262
Ca9 -0.00846 0.04392 -0.01203
Ca10 0.00209 -0.00731 0.01752

strain yy -1%
stress -0.3062 -1.0647 -0.2655 -0.0004 0.0001 0.0007
ε∞ 4.318587 4.389151 4.259978 0.037506 -0.010202 -0.013730
H1 0.00085 0.03048 -0.00127
H2 -0.00019 -0.01193 0.00521
H3 0.00117 0.01243 0.00065
H4 0.00026 0.00868 -0.00268
H5 0.00002 -0.00975 0.00297
H6 0.00180 0.00120 0.00436
H7 0.00143 -0.01709 0.00436
H8 -0.00141 -0.02887 0.00775
H9 0.00019 0.03136 -0.00894
H10 -0.00437 0.01639 -0.00502
H11 0.00021 -0.02411 0.01514
H12 0.00046 0.00445 0.00049
H13 0.00028 0.00010 0.00494
H14 -0.00071 0.02804 -0.01258
H15 0.00069 0.01528 -0.00203
H16 -0.00098 0.02839 -0.00156
H17 -0.00114 0.01374 0.00227
H18 -0.00050 0.00441 -0.00182
H19 0.00039 0.00596 0.00343
H20 -0.00205 0.00102 0.00513
H21 -0.00159 -0.01286 -0.00428
H22 0.00408 0.01648 -0.00635
H23 -0.00339 -0.00947 -0.01102
H24 -0.00038 -0.01201 -0.00019
H25 0.00210 -0.00629 -0.00809
H26 -0.00035 0.00222 0.00091
H27 -0.00071 0.00479 0.00420
H28 0.00043 0.02756 -0.01253
Mg1 -0.00058 0.00268 0.01621
Mg2 -0.00396 -0.02245 -0.02412
Mg3 -0.00372 -0.00113 -0.00908
Mg4 0.00144 -0.03839 0.01408
Mg5 0.00042 -0.00283 0.01802
Mg6 0.00494 -0.00220 -0.02476
Mg7 0.00417 0.00431 -0.00425
Mg8 0.00069 -0.03949 -0.00771
S1 -0.00016 0.02949 -0.02694
S2 -0.00811 -0.03962 0.01506
S3 0.00063 0.02942 -0.02779
S4 0.00700 -0.02891 0.01860
Ca1 -0.00226 0.02489 0.01072
Ca2 0.00272 -0.00418 0.02020
Ca3 -0.00099 0.01277 0.00653
Ca4 -0.00976 -0.04439 0.00603
Ca5 0.00187 0.01050 -0.01219
Ca6 0.00151 0.02056 -0.00344
Ca7 -0.00256 -0.00996 0.02251
Ca8 0.00091 0.01596 0.01621
Ca9 0.01056 -0.04876 0.00867
Ca10 -0.00136 0.01114 -0.01627

strain zz +1%
stress 0.2789 0.2628 1.1456 -0.0290 -0.0012 -0.0002
ε∞ 4.286381 4.364374 4.244595 0.034183 -0.009763 -0.013152
H1 -0.00217 -0.00130 -0.01063
H2 0.00007 0.00972 0.01129
H3 0.00040 -0.00664 0.00136
H4 0.00228 0.00280 0.03032
H5 0.00026 0.01385 -0.03840
H6 0.00098 0.00473 0.04089
H7 0.00142 -0.00531 0.00276
H8 -0.00225 0.00457 -0.00096
H9 -0.00111 -0.02847 0.01070
H10 -0.00033 -0.00874 -0.00128
H11 0.00143 -0.00158 -0.00612
H12 0.00032 0.00625 -0.01190
H13 0.00182 0.02034 -0.04014
H14 -0.01798 0.00096 -0.02022
H15 0.00137 -0.03004 0.02033
H16 0.00203 -0.00091 -0.01209
H17 -0.00050 -0.02261 0.01868
H18 -0.00238 0.00189 0.02954
H19 0.00009 0.00251 -0.02436
H20 -0.00112 0.00270 0.04008
H21 -0.00147 -0.00068 0.01526
H22 0.00045 -0.01015 0.00194
H23 -0.00357 -0.00672 0.02490
H24 -0.00012 0.01069 -0.00429
H25 0.00265 0.00045 0.00565
H26 -0.00035 0.00562 -0.01350
H27 -0.00243 0.01858 -0.04080
H28 0.01772 0.00050 -0.01884
Mg1 0.00013 -0.01173 -0.02480
Mg2 -0.00238 0.01020 -0.00422
Mg3 -0.00304 -0.00111 -0.02049
Mg4 0.00440 0.02020 0.03559
Mg5 -0.00063 -0.01648 -0.00398
Mg6 0.00195 0.01526 -0.00883
Mg7 0.00327 0.00057 -0.01425
Mg8 -0.00340 0.02603 0.02756
S1 0.00114 0.01523 -0.00360
S2 -0.00122 -0.01387 0.02424
S3 -0.00072 0.01305 -0.00408
S4 0.00204 -0.00012 -0.01602
Ca1 -0.00266 -0.00399 0.02470
Ca2 -0.00439 -0.00428 -0.05997
Ca3 -0.00130 -0.00898 0.00993
Ca4 -0.00421 -0.00831 0.04977
Ca5 0.00262 -0.01073 0.01193
Ca6 0.00337 -0.00651 0.00607
Ca7 0.00409 0.00585 -0.05869
Ca8 0.00112 0.01512 -0.04119
Ca9 0.00446 -0.00905 0.05212
Ca10 -0.00214 -0.00931 0.00806

strain zz -1%
stress -0.2779 -0.2655 -1.2289 0.0395 0.0018 0.0000
ε∞ 4.316177 4.394021 4.245688 0.036576 -0.010146 -0.013484
H1 0.00236 0.00098 0.01350
H2 -0.00016 -0.00764 -0.01471
H3 -0.00041 0.00732 0.00145
H4 -0.00272 -0.00359 -0.03591
H5 -0.00016 -0.01511 0.04121
H6 -0.00146 -0.00517 -0.04491
H7 -0.00212 0.00327 -0.00309
H8 0.00202 -0.00341 0.00030
H9 0.00113 0.03081 -0.00921
H10 0.00110 0.00860 -0.00213
H11 -0.00199 0.00202 0.00627
H12 -0.00003 -0.00610 0.01858
H13 -0.00186 -0.02127 0.04388
H14 0.01854 -0.00141 0.02294
H15 -0.00110 0.03285 -0.02026
H16 -0.00234 -0.00001 0.01536
H17 0.00094 0.02405 -0.01756
H18 0.00260 -0.00213 -0.03594
H19 0.00022 -0.00282 0.02684
H20 0.00124 -0.00338 -0.04342
H21 0.00199 0.00027 -0.01697
H22 -0.00124 0.01022 -0.00568
H23 0.00368 0.01016 -0.02765
H24 -0.00018 -0.01194 0.00800
H25 -0.00263 0.00124 -0.00775
H26 0.00024 -0.00529 0.02191
H27 0.00217 -0.01771 0.04605
H28 -0.01789 -0.00094 0.02199
Mg1 -0.00075 0.01181 0.02307
Mg2 0.00141 -0.00903 0.00259
Mg3 0.00359 0.00177 0.02292
Mg4 -0.00454 -0.02506 -0.03614
Mg5 0.00076 0.01568 0.00355
Mg6 -0.00071 -0.01550 0.01023
Mg7 -0.00356 -0.00209 0.01623
Mg8 0.00341 -0.02670 -0.02664
S1 -0.00119 -0.01359 0.00283
S2 -0.00031 0.01242 -0.02693
S3 0.00132 -0.01418 0.00289
S4 -0.00057 -0.00136 0.01723
Ca1 0.00204 0.00169 -0.02985
Ca2 0.00432 0.00625 0.06020
Ca3 0.00048 0.01194 -0.01370
Ca4 0.00469 0.00560 -0.05605
Ca5 -0.00332 0.01188 -0.00928
Ca6 -0.00357 0.00571 -0.01063
Ca7 -0.00398 -0.00379 0.06098
Ca8 -0.00038 -0.01485 0.04634
Ca9 -0.00446 0.00659 -0.05869
Ca10 0.00338 0.01097 -0.00435

strain yz +2%
stress 0.0101 -0.0124 -0.0842 0.8996 0.0000 -0.0015
ε∞ 4.302788 4.375997 4.244863 0.043394 -0.009490 -0.012826
H1 -0.00384 0.00847 -0.00771
H2 -0.00041 0.00227 0.00346
H3 0.00189 -0.00120 -0.02550
H4 -0.00109 0.01441 -0.00689
H5 -0.00140 -0.01194 0.03738
H6 0.00006 -0.00920 0.01650
H7 -0.00483 0.00356 0.01581
H8 -0.00283 -0.02441 0.00784
H9 -0.00497 0.01544 -0.05534
H10 0.00934 0.01047 -0.03243
H11 0.00454 -0.02836 0.00036
H12 -0.00099 -0.01105 0.01472
H13 -0.00221 -0.02537 0.03342
H14 0.01722 0.01066 0.00444
H15 0.00584 0.01123 -0.06246
H16 0.00419 0.01000 -0.00735
H17 -0.00169 -0.00074 -0.06377
H18 0.00112 0.01329 -0.00691
H19 0.00099 -0.00791 -0.00361
H20 -0.00020 -0.00525 0.01445
H21 0.00290 0.02721 0.01554
H22 -0.00872 0.01013 -0.03474
H23 -0.00648 0.04002 -0.01997
H24 -0.00014 -0.01960 0.02650
H25 0.00638 0.03200 -0.00982
H26 0.00087 -0.00728 0.00217
H27 0.00216 -0.01398 0.02499
H28 -0.01676 0.01157 0.00227
Mg1 -0.00094 -0.03438 -0.00292
Mg2 -0.00665 0.03317 0.00845
Mg3 -0.00457 0.00390 0.00764
Mg4 -0.00742 -0.04600 0.04428
Mg5 0.00165 -0.04245 -0.02016
Mg6 0.00676 0.03432 0.02343
Mg7 0.00485 -0.00532 0.00677
Mg8 0.00398 0.00860 0.04257
S1 -0.00179 0.05419 0.02213
S2 0.01107 -0.01760 -0.02800
S3 0.00184 0.05342 0.02411
S4 -0.01005 -0.02181 -0.00369
Ca1 -0.00180 0.00282 0.01004
Ca2 0.00252 -0.04205 -0.00665
Ca3 -0.00254 -0.02107 -0.03042
Ca4 0.00905 -0.00774 -0.01620
Ca5 -0.00715 0.02472 -0.00500
Ca6 0.00169 0.02440 0.02229
Ca7 -0.00324 -0.04198 0.01540
Ca8 0.00326 -0.03765 0.02243
Ca9 -0.00890 -0.01362 -0.01636
Ca10 0.00742 0.03768 -0.00371

strain yz -2%
stress -0.0163 -0.0131 0.0525 -0.8811 0.0009 0.0013
ε∞ 4.300798 4.383613 4.246490 0.027933 -0.010468 -0.013870
H1 0.00425 -0.00774 0.00619
H2 0.00030 -0.00061 -0.00296
H3 -0.00182 0.00605 0.02925
H4 0.00044 -0.01530 0.00697
H5 0.00151 0.01105 -0.03664
H6 -0.00016 0.00894 -0.01443
H7 0.00374 -0.00721 -0.01820
H8 0.00276 0.02357 -0.00666
H9 0.00553 -0.00769 0.05387
H10 -0.00866 -0.01072 0.03233
H11 -0.00507 0.02559 0.00272
H12 0.00115 0.01184 -0.01306
H13 0.00241 0.02354 -0.03489
H14 -0.01768 -0.01178 -0.00305
H15 -0.00586 -0.00518 0.06214
H16 -0.00475 -0.00982 0.00611
H17 0.00209 0.00499 0.06759
H18 -0.00069 -0.01375 0.00621
H19 -0.00066 0.00829 0.00128
H20 0.00000 0.00473 -0.01233
H21 -0.00202 -0.02966 -0.01906
H22 0.00802 -0.01037 0.03444
H23 0.00666 -0.03598 0.02103
H24 -0.00018 0.01589 -0.02597
H25 -0.00657 -0.02833 0.01158
H26 -0.00086 0.00756 0.00233
H27 -0.00259 0.01446 -0.02700
H28 0.01768 -0.01259 -0.00039
Mg1 0.00030 0.03218 0.00515
Mg2 0.00559 -0.03334 -0.01687
Mg3 0.00512 -0.00347 -0.00719
Mg4 0.00719 0.03592 -0.03998
Mg5 -0.00150 0.04353 0.02497
Mg6 -0.00548 -0.03611 -0.02766
Mg7 -0.00514 0.00381 -0.00599
Mg8 -0.00382 -0.01245 -0.04085
S1 0.00155 -0.05616 -0.02578
S2 -0.01341 0.01741 0.02777
S3 -0.00102 -0.05762 -0.02784
S4 0.01218 0.02305 0.00401
Ca1 0.00108 -0.00614 -0.01181
Ca2 -0.00301 0.04801 0.00861
Ca3 0.00183 0.02658 0.03101
Ca4 -0.00988 0.00347 0.01299
Ca5 0.00649 -0.02464 0.00238
Ca6 -0.00192 -0.02516 -0.02752
Ca7 0.00367 0.04796 -0.01128
Ca8 -0.00258 0.04146 -0.01834
Ca9 0.01018 0.00963 0.01291
Ca10 -0.00638 -0.03761 0.00186

strain xz +2%
stress -0.0138 -0.0044 -0.0193 -0.0034 0.9082 0.0074
ε∞ 4.301600 4.379532 4.245403 0.035702 -0.001888 -0.012538
H1 0.01830 -0.00541 -0.00144
H2 -0.02614 0.00157 0.00254
H3 -0.00216 0.00092 0.00198
H4 0.00357 0.00077 -0.00003
H5 0.00327 -0.00206 -0.00208
H6 0.00398 0.00405 0.00189
H7 -0.03347 -0.00565 0.00153
H8 0.00421 0.00074 -0.00585
H9 -0.00447 0.00379 -0.01156
H10 0.00812 0.00231 0.00761
H11 0.01533 0.00385 0.00313
H12 0.00892 -0.00044 0.00027
H13 -0.00861 0.00427 -0.00445
H14 0.01382 0.01304 -0.05384
H15 -0.00085 -0.00172 0.01227
H16 0.01933 0.00279 -0.00464
H17 0.01455 -0.00172 -0.00056
H18 0.00323 -0.00045 0.00132
H19 0.00704 0.00097 -0.00114
H20 0.00237 -0.00312 0.00203
H21 0.02510 0.00247 -0.00198
H22 0.00784 -0.00300 -0.00711
H23 0.00491 0.00020 -0.00573
H24 -0.02234 0.00033 0.00091
H25 0.01308 0.00172 0.00505
H26 0.00889 -0.00078 0.00102
H27 -0.00508 -0.00075 0.00245
H28 0.00969 -0.01495 0.05520
Mg1 -0.02425 -0.00006 0.00188
Mg2 0.02459 -0.00005 -0.00307
Mg3 -0.00037 -0.00401 -0.00463
Mg4 0.01390 -0.01065 0.00440
Mg5 0.04988 0.00006 -0.00314
Mg6 0.01440 0.00066 0.00113
Mg7 0.00145 0.00342 0.00555
Mg8 0.02927 0.00410 -0.00406
S1 0.01759 -0.00198 -0.00134
S2 0.00379 0.01197 -0.00451
S3 0.01728 -0.00281 0.00449
S4 -0.00535 -0.00877 0.00064
Ca1 0.00315 -0.00029 -0.00610
Ca2 0.02473 -0.00081 -0.00951
Ca3 -0.02023 0.00212 0.00244
Ca4 -0.05440 0.00736 0.01072
Ca5 -0.04574 -0.00735 0.01166
Ca6 -0.10302 0.00382 0.00654
Ca7 0.02070 -0.00197 0.00943
Ca8 0.02898 0.00021 0.00030
Ca9 -0.05375 -0.01025 -0.01119
Ca10 -0.03503 0.01160 -0.01063

strain xz -2%
stress -0.0114 -0.0053 -0.0132 -0.0025 -0.9074 -0.0075
ε∞ 4.301555 4.378487 4.244933 0.035077 -0.017265 -0.013533
H1 -0.01704 0.00376 -0.00387
H2 0.02607 0.00135 0.00152
H3 0.00216 -0.00155 -0.00058
H4 -0.00447 -0.00111 0.00132
H5 -0.00301 0.00141 -0.00104
H6 -0.00456 -0.00362 0.00111
H7 0.03264 0.00400 -0.00059
H8 -0.00447 0.00166 0.00339
H9 0.00428 -0.00359 0.01213
H10 -0.00788 -0.00294 -0.00719
H11 -0.01573 -0.00309 -0.00396
H12 -0.00878 -0.00074 0.00047
H13 0.00801 -0.00257 0.00340
H14 -0.00978 -0.01536 0.05723
H15 0.00135 0.00211 -0.01153
H16 -0.02063 -0.00497 -0.00024
H17 -0.01407 0.00102 0.00310
H18 -0.00257 0.00076 -0.00100
H19 -0.00682 -0.00222 -0.00251
H20 -0.00217 0.00343 0.00143
H21 -0.02456 -0.00163 0.00035
H22 -0.00808 0.00254 0.00772
H23 -0.00441 0.00216 0.00587
H24 0.02198 0.00078 0.00023
H25 -0.01352 -0.00065 -0.00528
H26 -0.00889 -0.00004 0.00147
H27 0.00537 0.00408 -0.00306
H28 -0.01352 0.01273 -0.05130
Mg1 0.02373 0.00092 0.00056
Mg2 -0.02457 0.00150 0.00153
Mg3 0.00103 0.00459 0.00582
Mg4 -0.01404 0.00689 -0.00540
Mg5 -0.04984 -0.00429 -0.00187
Mg6 -0.01407 -0.00029 -0.00031
Mg7 -0.00185 -0.00481 -0.00480
Mg8 -0.02917 -0.00500 0.00407
S1 -0.01866 -0.00119 0.00484
S2 -0.00542 -0.01095 -0.00175
S3 -0.01565 -0.00283 -0.00092
S4 0.00687 0.01067 -0.00463
Ca1 -0.00315 0.00560 -0.00223
Ca2 -0.02447 -0.00082 0.00857
Ca3 0.01928 -0.00021 0.00146
Ca4 0.05020 -0.01040 -0.01103
Ca5 0.04423 0.01112 -0.01184
Ca6 0.10241 0.00009 -0.00569
Ca7 -0.02101 0.00041 -0.00713
Ca8 -0.02810 0.00101 -0.00015
Ca9 0.05837 0.00740 0.01081
Ca10 0.03700 -0.00709 0.01126

strain xy +2%
stress -0.0343 -0.0287 -0.0054 -0.0002 0.0078 0.9729
ε∞ 4.300772 4.379076 4.244924 0.035855 -0.008460 -0.000284
H1 -0.01158 -0.00104 -0.00798
H2 -0.02565 0.00144 0.00078
H3 0.00968 -0.00391 0.00237
H4 -0.00367 -0.00021 -0.00275
H5 0.01892 -0.00195 -0.00274
H6 0.00000 -0.00212 0.00200
H7 0.00472 -0.00332 -0.00220
H8 -0.01248 0.00598 -0.00226
H9 0.00047 -0.00912 0.00672
H10 -0.02369 0.01225 -0.00203
H11 -0.00286 -0.00063 0.00399
H12 0.02630 -0.00225 -0.00030
H13 -0.03366 -0.00172 0.00748
H14 -0.01069 -0.01294 0.02323
H15 -0.00431 0.00392 -0.00454
H16 -0.01025 0.00181 0.00730
H17 0.00608 0.00036 0.00208
H18 -0.00416 0.00207 0.00207
H19 0.03435 0.00024 -0.00058
H20 -0.00144 0.00363 0.00152
H21 -0.02069 0.00276 -0.00049
H22 -0.02629 -0.00990 0.00072
H23 -0.01953 0.00246 -0.00040
H24 -0.00659 0.00372 0.00080
H25 -0.02461 0.00023 0.00125
H26 0.01669 0.00066 0.00311
H27 -0.03039 0.00642 -0.00722
H28 -0.01040 0.01299 -0.02039
Mg1 -0.02684 -0.00015 -0.00068
Mg2 0.06241 0.00671 -0.00463
Mg3 0.00000 0.00642 -0.00228
Mg4 -0.02532 -0.00656 -0.00757
Mg5 0.05504 -0.00313 0.00142
Mg6 0.05753 -0.01011 -0.00004
Mg7 -0.00253 -0.00766 0.00243
Mg8 -0.00206 0.00034 0.00246
S1 -0.00653 0.00470 0.00244
S2 0.03527 0.01436 0.01629
S3 -0.01192 -0.00009 -0.00878
S4 0.02431 -0.01975 -0.01313
Ca1 0.03579 0.00189 -0.00285
Ca2 -0.02546 0.00309 -0.00224
Ca3 -0.02286 0.00725 -0.00069
Ca4 0.00197 0.00397 0.02042
Ca5 0.00752 -0.00934 0.00007
Ca6 0.04840 -0.00116 0.00530
Ca7 -0.02368 0.00221 -0.00488
Ca8 -0.02094 -0.00137 -0.00089
Ca9 -0.00045 -0.01171 -0.02036
Ca10 0.00607 0.00833 0.00647

strain xy -2%
stress -0.0295 -0.0258 -0.0051 0.0025 -0.0070 -0.9730
ε∞ 4.301540 4.378593 4.244456 0.034992 -0.010934 -0.025902
H1 0.01098 0.00206 0.00698
H2 0.02559 -0.00008 0.00128
H3 -0.00976 -0.00036 0.00196
H4 0.00407 0.00134 0.00248
H5 -0.01871 0.00066 0.00065
H6 -0.00065 0.00349 0.00087
H7 -0.00549 0.00132 0.00203
H8 0.01212 -0.00273 0.00110
H9 -0.00045 0.00632 -0.00564
H10 0.02320 -0.00984 0.00067
H11 0.00241 0.00528 -0.00338
H12 -0.02606 0.00071 0.00207
H13 0.03339 0.00645 -0.00788
H14 0.01002 0.01152 -0.02148
H15 0.00461 -0.00659 0.00532
H16 0.01068 -0.00142 -0.00789
H17 -0.00573 -0.00484 0.00253
H18 0.00351 -0.00047 -0.00330
H19 -0.03408 -0.00149 -0.00227
H20 0.00175 -0.00264 0.00191
H21 0.02114 -0.00256 -0.00153
H22 0.02668 0.01227 -0.00198
H23 0.01908 -0.00258 0.00089
H24 0.00630 0.00235 0.00105
H25 0.02487 -0.00132 -0.00118
H26 -0.01676 -0.00193 0.00092
H27 0.03016 -0.00105 0.00735
H28 0.01160 -0.01448 0.02269
Mg1 0.02623 -0.00088 0.00216
Mg2 -0.06427 -0.00864 -0.00056
Mg3 0.00006 -0.00613 0.00215
Mg4 0.02641 0.00271 0.00746
Mg5 -0.05494 -0.00040 -0.00198
Mg6 -0.05538 0.00741 -0.00314
Mg7 0.00276 0.00631 -0.00234
Mg8 0.00148 -0.00184 -0.00352
S1 0.00667 0.00117 -0.00798
S2 -0.03864 -0.02392 -0.01494
S3 0.01230 0.00417 0.00272
S4 -0.02102 0.01358 0.01418
Ca1 -0.03652 -0.00181 0.00483
Ca2 0.02617 0.00326 -0.00496
Ca3 0.02188 -0.00202 -0.00159
Ca4 0.00091 -0.01007 -0.02055
Ca5 -0.00734 0.00796 0.00542
Ca6 -0.04837 0.00089 -0.00174
Ca7 0.02299 0.00464 -0.00045
Ca8 0.02186 0.00766 -0.00105
Ca9 -0.00194 0.00564 0.02011
Ca10 -0.00580 -0.00902 -0.00064
```

For the strain xx, ε∞ xx has the slope (4.306561 − 4.296332)/0.02 = 0.5115. The slope of the inverse is −ε∞⁻¹ (slope) ε∞⁻¹. Here and for the indices, ε∞ is the unstrained one of the permittivity's run, from a mesh of 3×2×2, whose xx, yy, zz, yz, xz and xy are 4.3236, 4.4290, 4.2671, 0.0450, 0.0004, 0.0009. With the light's pairs xx, yy, zz, yz, xz and xy as rows and the strains as columns, and averaged over the symmetry, p with the atoms held is:

```
-0.027   0.092   0.080  -0.003   0.000   0.001
 0.053   0.050   0.075   0.010  -0.001  -0.001
 0.057   0.081   0.003   0.003  -0.001  -0.001
-0.002   0.010   0.006  -0.021  -0.001  -0.001
 0.000  -0.001  -0.001  -0.001  -0.021  -0.003
 0.000  -0.002  -0.001  -0.001  -0.001  -0.033
```

The strain's forces shift the atoms by the inverse of the force constants times those forces, and the Raman tensors turn the shifts into a further change of ε∞, 4π/V times their product. That adds:

```
 0.026   0.027   0.029  -0.008   0.000   0.001
 0.009   0.041   0.040  -0.013   0.000   0.000
 0.011   0.034   0.046   0.003   0.000  -0.003
 0.001  -0.004   0.002   0.004   0.000   0.001
 0.000   0.000   0.000   0.000   0.005  -0.002
 0.000   0.000   0.000   0.000   0.000   0.003
```

So the whole tensor is:

```
-0.001   0.119   0.109  -0.011   0.000   0.002
 0.062   0.091   0.115  -0.003  -0.002  -0.001
 0.069   0.115   0.049   0.005  -0.001  -0.004
 0.000   0.006   0.008  -0.017  -0.001   0.000
 0.001  -0.001  -0.001  -0.001  -0.016  -0.005
 0.001  -0.002  -0.001  -0.002  -0.002  -0.030
```

The strain yy was repeated from a mesh of 4×3×3, which returned these values of ε∞ for its two senses:

```
4.303044 4.412352 4.250517 0.041588 -0.000981 -0.000979
4.337830 4.436076 4.280159 0.045661 -0.001031 -0.001018
```

Its largest entry is p₁₂ = 0.119. The tests of the frequencies move the ions' part by up to 0.0001, and the Raman tensors' error by up to 0.0001. That repeat moves its column by up to 0.0107. In quadrature, and rounded up, that is ±0.011. The cutoff and the size of the strains weren't tested.

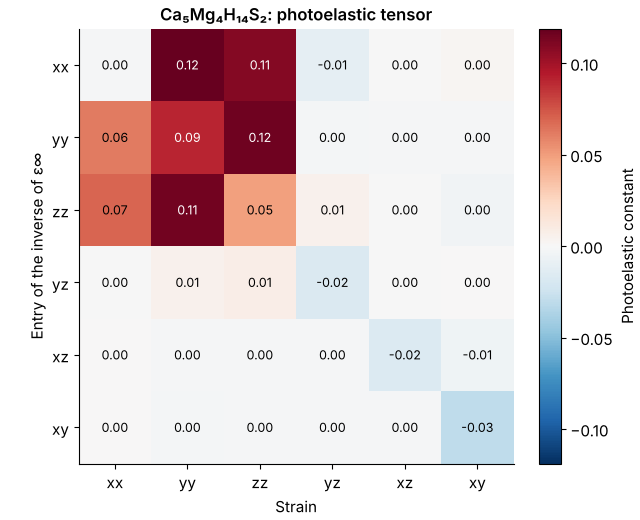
The photoelastic constants of polymorph F1 of Ca5Mg4H14S2, with the atoms free: the change of each entry of the inverse of ε∞ for each strain.

The same stresses and forces give the elastic constants in GPa, with the atoms free:

```
111.9   30.8   32.9    0.4    0.1   -1.0
 30.8   87.2   21.7    1.8    0.0   -0.1
 32.9   21.7   92.4   -1.3   -0.2    0.5
  0.4    1.8   -1.3   30.3   -0.1    0.6
  0.1    0.0   -0.2   -0.1   36.3    2.3
 -1.0   -0.1    0.5    0.6    2.3   41.3
```

Their inverse gives the strains for a pressure of 1 GPa as -0.4572, -0.8039, -0.7300, 0.0217, -0.0011, -0.0047%. Through p, ε∞ then changes by 0.03269, 0.03640 and 0.02911 along x, y and z, and over 2n that is 0.00786, 0.00865 and 0.00705 in the index for each GPa.

Sound bends light in proportion to n⁶p²/ρv³. The density ρ is 2043 kg/m³, and the speed v of a compression along each axis, taken as √(C/ρ) with that axis's own constant, is 7402, 6534 and 6726 m/s. With the light's polarisation as rows and the sound's direction as columns, the figures in 10⁻¹⁵ s³/kg are:

```
0.00  2.01  1.54
0.40  1.25  1.86
0.45  1.80  0.30
```

That leaves out the coupling to shear waves along an axis of low symmetry.

The error bars are numerical, and rounded up. They leave out the functional's own error, which is usually the larger, and all effects of temperature.

These are this log's own runs. The modes and the unstrained crystal's tensors are from those of the earlier logs, whose wall times name their builds.

```
Our DFT code, r²SCAN+rVV10, the stress and forces of a strained cell: 50 atoms (P1 at rest), 4×3×3 k-points, 500 eV, 11 s (median of 12 runs) on one NVIDIA H100 GPU
Our DFT code, r²SCAN, ε∞ of a strained cell: 50 atoms (P1 at rest), 3×2×2 k-points, 500 eV, 29 s (median of 12 runs) on one NVIDIA H100 GPU; the unmoved cell's ε∞ took 6 s, but in a newer build
Our DFT code, r²SCAN, ε∞ of a strained cell, from a finer mesh: 50 atoms (P1 at rest), 4×3×3 k-points, 500 eV, 60 s (median of 2 runs) on one NVIDIA H100 GPU
```
